# Absorption with the atoms in motion: Li4MgN2O8, polymorph F1

The nominal charges in Li4MgN2O8 are Li +1, Mg +2, N +5 and O -2.

## Absorption with the atoms in motion, of Li4MgN2O8 in polymorph F1

Structure: F1-1 (P-1), 60 atoms, which stands for 88% of the polymorph's weight at 300 K; these results are for that ordering alone

Displacing a supercell's atoms lets light drive transitions that the static crystal forbids, by momentum or by symmetry, and it shifts and smears the allowed ones. So the independent-particle spectrum of the main supercell of 120 atoms, from the calculation of the gap against temperature, is compared at rest and as displaced for 300 K. Each is VASP's, in r²SCAN+rVV10 at the held density, on a 3×3×3 mesh of 14 distinct wave vectors, with Gaussians of 0.1 eV. It is used up to 5.93 eV, within which the empty bands cover every transition. The density comes from one wave vector and the mesh need not have the crystal's symmetry, so directions that should be alike can differ a little.

### At rest

The least gap on the mesh is 1.9315 eV. VASP printed these diagonal components:

```
  frequency dependent IMAGINARY DIELECTRIC FUNCTION (independent particle, no local field effects) density-density
     E(ev)      X         Y         Z
    0.500000    0.000000    0.000000    0.000000
    0.600000    0.000000    0.000000    0.000000
    0.700000    0.000000    0.000000    0.000000
    0.800000    0.000000    0.000000    0.000000
    0.900000    0.000000    0.000000    0.000000
    1.000000    0.000000    0.000000    0.000000
    1.100000    0.000000    0.000000    0.000000
    1.200000    0.000000    0.000000    0.000000
    1.300000    0.000000    0.000000    0.000000
    1.400000    0.000000    0.000000    0.000000
    1.500000    0.000000    0.000000    0.000000
    1.600000    0.000000    0.000000    0.000000
    1.700000    0.000000    0.000001    0.000003
    1.800000    0.000005    0.000044    0.000136
    1.900000    0.000307    0.000617    0.001326
    2.000000    0.003337    0.005296    0.007754
    2.100000    0.008924    0.019035    0.028347
    2.200000    0.019010    0.053758    0.067753
    2.300000    0.059563    0.222462    0.261647
    2.400000    0.159458    0.725506    0.829285
    2.500000    0.286132    1.639551    1.914722
    2.600000    0.443390    2.396312    3.602376
    2.700000    0.452618    2.234060    3.633839
    2.800000    0.354700    1.668825    3.132464
    2.900000    0.197039    0.824213    2.071658
    3.000000    0.095240    0.338258    1.116380
    3.100000    0.052233    0.296930    0.776679
    3.200000    0.062516    0.314545    0.732399
    3.300000    0.069670    0.274400    0.681373
    3.400000    0.069554    0.260011    0.592567
    3.500000    0.078360    0.225558    0.523120
    3.600000    0.089328    0.193696    0.537433
    3.700000    0.070387    0.161803    0.491187
    3.800000    0.054388    0.161147    0.446853
    3.900000    0.045650    0.165630    0.376779
    4.000000    0.041793    0.265339    0.331053
    4.100000    0.049298    0.484958    0.330938
    4.200000    0.057677    0.658348    0.377923
    4.300000    0.060623    0.753679    0.391374
    4.400000    0.078012    0.722886    0.409596
    4.500000    0.102537    0.777077    0.506572
    4.600000    0.091855    0.750541    0.501276
    4.700000    0.085225    0.579967    0.400470
    4.800000    0.076588    0.353007    0.285343
    4.900000    0.037444    0.154792    0.141010
    5.000000    0.010385    0.064306    0.082482
    5.100000    0.009330    0.317574    0.209983
    5.200000    0.052648    1.860238    0.859832
    5.300000    0.135161    4.329632    1.772189
    5.400000    0.321632    6.165298    3.824373
    5.500000    1.004926    9.445534    7.627631
    5.600000    2.051224    9.767210    7.504157
    5.700000    2.273317    8.099779    5.028333
    5.800000    1.669169    6.330560    4.268030
    5.900000    2.147937    5.833591    5.579248
```

### At 300 K, pattern 1, forward

The least gap on the mesh is 1.2465 eV. VASP printed these diagonal components:

```
  frequency dependent IMAGINARY DIELECTRIC FUNCTION (independent particle, no local field effects) density-density
     E(ev)      X         Y         Z
    0.500000    0.000000    0.000000    0.000000
    0.600000    0.000000    0.000000    0.000000
    0.700000    0.000000    0.000000    0.000000
    0.800000    0.000000    0.000000    0.000000
    0.900000    0.000000    0.000000    0.000000
    1.000000    0.000023    0.000104    0.000159
    1.100000    0.002056    0.007841    0.011964
    1.200000    0.029909    0.089513    0.136116
    1.300000    0.086200    0.180359    0.277068
    1.400000    0.076001    0.144392    0.223763
    1.500000    0.066425    0.193761    0.268715
    1.600000    0.079434    0.261619    0.410361
    1.700000    0.098825    0.376763    0.542148
    1.800000    0.103561    0.641455    0.661372
    1.900000    0.142042    0.960294    1.089629
    2.000000    0.196180    1.141511    1.679317
    2.100000    0.264162    1.144281    2.017467
    2.200000    0.296809    1.104465    1.960462
    2.300000    0.311106    1.019208    1.794752
    2.400000    0.338962    0.987582    1.828288
    2.500000    0.247808    0.905763    1.737587
    2.600000    0.171601    0.734367    1.601141
    2.700000    0.154895    0.639120    1.427907
    2.800000    0.163059    0.658846    1.228695
    2.900000    0.151001    0.560490    1.032430
    3.000000    0.126858    0.479042    0.982068
    3.100000    0.108809    0.408648    0.851386
    3.200000    0.101743    0.345775    0.688446
    3.300000    0.096207    0.316472    0.573207
    3.400000    0.080800    0.337487    0.524368
    3.500000    0.075110    0.493656    0.509720
    3.600000    0.072332    0.525036    0.496148
    3.700000    0.071131    0.473989    0.496753
    3.800000    0.075267    0.424789    0.507762
    3.900000    0.081493    0.460877    0.522377
    4.000000    0.085218    0.524770    0.543705
    4.100000    0.079996    0.569169    0.479961
    4.200000    0.077763    0.530775    0.432476
    4.300000    0.082675    0.441473    0.459826
    4.400000    0.098978    0.492439    0.450260
    4.500000    0.142926    0.864674    0.520466
    4.600000    0.233267    1.567178    0.665254
    4.700000    0.299591    1.842580    0.772943
    4.800000    0.387559    2.037934    1.049582
    4.900000    0.553312    2.541335    1.877153
    5.000000    0.664682    3.281710    2.573977
    5.100000    0.777476    4.554097    2.858668
    5.200000    1.059614    5.729145    3.455843
    5.300000    1.331028    6.020691    4.119427
    5.400000    1.444089    5.514459    4.224651
    5.500000    1.742234    6.186901    4.422953
    5.600000    1.632158    5.147348    3.861472
    5.700000    1.368363    4.065268    3.555585
    5.800000    1.260453    3.482943    3.925384
    5.900000    1.109203    2.772576    3.912723
```

### At 300 K, pattern 1, reversed

The least gap on the mesh is 1.6200 eV. VASP printed these diagonal components:

```
  frequency dependent IMAGINARY DIELECTRIC FUNCTION (independent particle, no local field effects) density-density
     E(ev)      X         Y         Z
    0.500000    0.000000    0.000000    0.000000
    0.600000    0.000000    0.000000    0.000000
    0.700000    0.000000    0.000000    0.000000
    0.800000    0.000000    0.000000    0.000000
    0.900000    0.000000    0.000000    0.000000
    1.000000    0.000000    0.000000    0.000000
    1.100000    0.000000    0.000000    0.000000
    1.200000    0.000000    0.000000    0.000000
    1.300000    0.000000    0.000000    0.000000
    1.400000    0.000028    0.000003    0.000012
    1.500000    0.001114    0.000260    0.000725
    1.600000    0.007739    0.005718    0.011020
    1.700000    0.016580    0.041042    0.056814
    1.800000    0.028207    0.110858    0.135707
    1.900000    0.044676    0.231775    0.236318
    2.000000    0.071865    0.390514    0.445086
    2.100000    0.089951    0.501900    0.657571
    2.200000    0.117417    0.674163    1.050255
    2.300000    0.157113    0.847956    1.461104
    2.400000    0.173170    1.132681    1.640251
    2.500000    0.191062    1.144850    1.785241
    2.600000    0.224983    0.972905    1.659185
    2.700000    0.245942    0.975965    1.716238
    2.800000    0.225492    0.908879    1.655639
    2.900000    0.196466    0.790688    1.468019
    3.000000    0.186186    0.637344    1.289734
    3.100000    0.159950    0.541388    1.140249
    3.200000    0.113427    0.513223    1.037335
    3.300000    0.092819    0.511531    0.916053
    3.400000    0.086459    0.508042    0.853727
    3.500000    0.087820    0.476253    0.796239
    3.600000    0.085768    0.505662    0.706345
    3.700000    0.087565    0.594985    0.639222
    3.800000    0.093544    0.687065    0.589995
    3.900000    0.099278    0.774536    0.511044
    4.000000    0.100055    0.766921    0.471430
    4.100000    0.094462    0.714831    0.487688
    4.200000    0.095069    0.684827    0.517936
    4.300000    0.120572    0.800027    0.627373
    4.400000    0.167637    1.110456    0.871232
    4.500000    0.150643    0.866506    0.845737
    4.600000    0.148093    0.778274    0.726306
    4.700000    0.187792    0.988868    0.700677
    4.800000    0.230653    1.397510    0.791851
    4.900000    0.205720    1.736386    0.870043
    5.000000    0.204097    1.907634    1.077917
    5.100000    0.278458    2.433137    1.716053
    5.200000    0.468076    3.424926    2.434127
    5.300000    0.790007    4.425469    2.994221
    5.400000    1.054279    4.645235    3.849493
    5.500000    1.232511    4.928913    4.925881
    5.600000    1.408924    5.578988    5.115327
    5.700000    1.446937    5.264311    4.188959
    5.800000    1.483240    5.506096    3.412526
    5.900000    1.425961    5.257223    3.281811
```

### At 300 K, pattern 2, forward

The least gap on the mesh is 0.9495 eV. VASP printed these diagonal components:

```
  frequency dependent IMAGINARY DIELECTRIC FUNCTION (independent particle, no local field effects) density-density
     E(ev)      X         Y         Z
    0.500000    0.000000    0.000000    0.000000
    0.600000    0.000000    0.000000    0.000000
    0.700000    0.000021    0.000023    0.000039
    0.800000    0.001567    0.001804    0.002961
    0.900000    0.016587    0.021387    0.033169
    1.000000    0.027081    0.045938    0.065423
    1.100000    0.021409    0.071337    0.091367
    1.200000    0.066400    0.195406    0.244215
    1.300000    0.164298    0.415546    0.537687
    1.400000    0.189356    0.436098    0.547544
    1.500000    0.203882    0.489224    0.646171
    1.600000    0.182847    0.585187    0.804056
    1.700000    0.185355    0.823500    1.088737
    1.800000    0.194489    0.927407    1.256187
    1.900000    0.209025    0.885687    1.387863
    2.000000    0.232031    1.121568    1.885918
    2.100000    0.271213    1.175453    2.032083
    2.200000    0.275633    1.128974    2.062788
    2.300000    0.239721    1.242088    2.230632
    2.400000    0.221756    1.146815    2.086249
    2.500000    0.265504    1.153443    2.091238
    2.600000    0.285936    1.008727    1.870963
    2.700000    0.225227    0.867032    1.715215
    2.800000    0.197276    0.764615    1.590074
    2.900000    0.169613    0.585954    1.321295
    3.000000    0.133067    0.399604    0.956984
    3.100000    0.109548    0.299365    0.698989
    3.200000    0.108159    0.258279    0.586326
    3.300000    0.104494    0.249251    0.534421
    3.400000    0.095366    0.276331    0.476415
    3.500000    0.096271    0.336064    0.462754
    3.600000    0.099334    0.407878    0.464225
    3.700000    0.092887    0.432218    0.473290
    3.800000    0.087381    0.446189    0.447457
    3.900000    0.083668    0.540148    0.395726
    4.000000    0.084834    0.456270    0.389446
    4.100000    0.091388    0.397865    0.389275
    4.200000    0.095451    0.400971    0.387571
    4.300000    0.107640    0.515814    0.382907
    4.400000    0.132668    0.723479    0.451713
    4.500000    0.220283    1.073403    0.653226
    4.600000    0.294786    1.275802    0.799640
    4.700000    0.302279    1.213225    0.764511
    4.800000    0.350671    1.297322    0.906374
    4.900000    0.458640    1.467724    1.391889
    5.000000    0.671063    2.199706    2.224270
    5.100000    0.774283    2.822842    2.805331
    5.200000    0.774193    3.048640    3.141615
    5.300000    1.004841    4.339753    4.055245
    5.400000    1.268596    5.526706    4.968481
    5.500000    1.277407    5.820240    4.216134
    5.600000    1.191334    5.698687    3.537260
    5.700000    1.355416    5.305922    4.013905
    5.800000    1.547243    4.876562    4.122420
    5.900000    1.397829    4.366134    3.999124
```

### At 300 K, pattern 2, reversed

The least gap on the mesh is 1.2143 eV. VASP printed these diagonal components:

```
  frequency dependent IMAGINARY DIELECTRIC FUNCTION (independent particle, no local field effects) density-density
     E(ev)      X         Y         Z
    0.500000    0.000000    0.000000    0.000000
    0.600000    0.000000    0.000000    0.000000
    0.700000    0.000000    0.000000    0.000000
    0.800000    0.000000    0.000000    0.000000
    0.900000    0.000000    0.000000    0.000000
    1.000000    0.000007    0.000006    0.000035
    1.100000    0.000208    0.000198    0.001063
    1.200000    0.001130    0.001106    0.004483
    1.300000    0.002688    0.003516    0.003512
    1.400000    0.003523    0.008082    0.004042
    1.500000    0.006464    0.012658    0.009287
    1.600000    0.014751    0.024750    0.029533
    1.700000    0.019899    0.050547    0.092546
    1.800000    0.028487    0.062723    0.165113
    1.900000    0.041341    0.096587    0.209314
    2.000000    0.072355    0.220931    0.353261
    2.100000    0.098494    0.443284    0.648377
    2.200000    0.106035    0.622497    0.959502
    2.300000    0.106240    0.682492    1.016491
    2.400000    0.125012    0.685794    1.046134
    2.500000    0.140729    0.655494    1.043215
    2.600000    0.155675    0.731830    1.110557
    2.700000    0.168438    0.829982    1.207860
    2.800000    0.165230    0.753059    1.263287
    2.900000    0.162773    0.722037    1.288195
    3.000000    0.147677    0.731097    1.269353
    3.100000    0.139979    0.781433    1.141233
    3.200000    0.133849    0.728291    1.101528
    3.300000    0.117051    0.567026    1.014436
    3.400000    0.103505    0.527208    0.922547
    3.500000    0.095940    0.545961    0.859750
    3.600000    0.095889    0.659458    0.832667
    3.700000    0.092146    0.696031    0.792707
    3.800000    0.087980    0.560321    0.658882
    3.900000    0.091035    0.569882    0.558303
    4.000000    0.101517    0.720901    0.552338
    4.100000    0.118755    0.745920    0.567433
    4.200000    0.114664    0.630768    0.527336
    4.300000    0.123197    0.667330    0.564964
    4.400000    0.121160    0.789890    0.614592
    4.500000    0.125366    1.001995    0.605864
    4.600000    0.218486    1.363319    0.725504
    4.700000    0.298736    1.483535    0.944974
    4.800000    0.291372    1.651492    1.071361
    4.900000    0.312091    2.297956    1.254297
    5.000000    0.410457    3.080036    1.953046
    5.100000    0.587065    3.623251    2.761570
    5.200000    0.676892    4.083045    2.622339
    5.300000    0.641671    4.548561    2.466512
    5.400000    0.751589    5.282470    3.287403
    5.500000    0.908457    6.017114    4.172333
    5.600000    1.041260    5.504691    4.545860
    5.700000    1.164165    5.422637    4.507179
    5.800000    1.163867    5.309086    4.136214
    5.900000    1.143736    4.713797    3.718067
```

### The onset and the weight

VASP's data file has the same curves more finely. Averaged over the three directions, over steps of 0.02 eV, and over each pair of arrangements, they are:

```
E (eV), at rest, pattern 1, pattern 2
0.74 0.0000 0.0000 0.0001
0.76 0.0000 0.0000 0.0002
0.78 0.0000 0.0000 0.0005
0.80 0.0000 0.0000 0.0011
0.82 0.0000 0.0000 0.0020
0.84 0.0000 0.0000 0.0035
0.86 0.0000 0.0000 0.0057
0.88 0.0000 0.0000 0.0085
0.90 0.0000 0.0000 0.0119
0.92 0.0000 0.0000 0.0153
0.94 0.0000 0.0000 0.0185
0.96 0.0000 0.0000 0.0210
0.98 0.0000 0.0000 0.0224
1.00 0.0000 0.0001 0.0230
1.02 0.0000 0.0001 0.0232
1.04 0.0000 0.0004 0.0236
1.06 0.0000 0.0008 0.0247
1.08 0.0000 0.0018 0.0271
1.10 0.0000 0.0037 0.0310
1.12 0.0000 0.0070 0.0367
1.14 0.0000 0.0123 0.0444
1.16 0.0000 0.0200 0.0547
1.18 0.0000 0.0303 0.0683
1.20 0.0000 0.0427 0.0857
1.22 0.0000 0.0561 0.1066
1.24 0.0000 0.0691 0.1298
1.26 0.0000 0.0799 0.1529
1.28 0.0000 0.0872 0.1728
1.30 0.0000 0.0904 0.1875
1.32 0.0000 0.0897 0.1957
1.34 0.0000 0.0863 0.1985
1.36 0.0000 0.0816 0.1982
1.38 0.0000 0.0772 0.1974
1.40 0.0000 0.0742 0.1983
1.42 0.0000 0.0732 0.2018
1.44 0.0000 0.0744 0.2076
1.46 0.0000 0.0777 0.2144
1.48 0.0000 0.0825 0.2214
1.50 0.0000 0.0886 0.2279
1.52 0.0000 0.0954 0.2344
1.54 0.0000 0.1029 0.2413
1.56 0.0000 0.1110 0.2498
1.58 0.0000 0.1198 0.2604
1.60 0.0000 0.1294 0.2737
1.62 0.0000 0.1398 0.2899
1.64 0.0000 0.1510 0.3090
1.66 0.0000 0.1630 0.3306
1.68 0.0000 0.1755 0.3536
1.70 0.0000 0.1888 0.3767
1.72 0.0000 0.2030 0.3979
1.74 0.0000 0.2187 0.4155
1.76 0.0000 0.2365 0.4283
1.78 0.0000 0.2569 0.4358
1.80 0.0001 0.2804 0.4389
1.82 0.0001 0.3072 0.4395
1.84 0.0002 0.3375 0.4404
1.86 0.0003 0.3717 0.4445
1.88 0.0005 0.4096 0.4546
1.90 0.0008 0.4509 0.4722
1.92 0.0012 0.4944 0.4978
1.94 0.0018 0.5384 0.5305
1.96 0.0027 0.5807 0.5683
1.98 0.0039 0.6195 0.6082
2.00 0.0055 0.6538 0.6475
2.02 0.0074 0.6835 0.6835
2.04 0.0098 0.7097 0.7147
2.06 0.0124 0.7336 0.7405
2.08 0.0154 0.7566 0.7612
2.10 0.0188 0.7792 0.7780
2.12 0.0225 0.8011 0.7927
2.14 0.0268 0.8216 0.8070
2.16 0.0319 0.8396 0.8225
2.18 0.0384 0.8547 0.8400
2.20 0.0471 0.8672 0.8593
2.22 0.0593 0.8781 0.8789
2.24 0.0770 0.8890 0.8967
2.26 0.1020 0.9012 0.9103
2.28 0.1365 0.9155 0.9179
2.30 0.1820 0.9320 0.9193
2.32 0.2392 0.9502 0.9150
2.34 0.3079 0.9689 0.9072
2.36 0.3869 0.9871 0.8983
2.38 0.4750 1.0034 0.8906
2.40 0.5721 1.0166 0.8855
2.42 0.6796 1.0254 0.8839
2.44 0.8010 1.0289 0.8852
2.46 0.9403 1.0262 0.8881
2.48 1.1005 1.0171 0.8907
2.50 1.2811 1.0017 0.8914
2.52 1.4768 0.9814 0.8892
2.54 1.6764 0.9582 0.8839
2.56 1.8647 0.9343 0.8765
2.58 2.0253 0.9125 0.8684
2.60 2.1442 0.8943 0.8607
2.62 2.2138 0.8809 0.8544
2.64 2.2348 0.8720 0.8494
2.66 2.2153 0.8666 0.8453
2.68 2.1681 0.8632 0.8410
2.70 2.1066 0.8599 0.8355
2.72 2.0397 0.8554 0.8285
2.74 1.9709 0.8484 0.8200
2.76 1.8979 0.8380 0.8103
2.78 1.8153 0.8241 0.7999
2.80 1.7175 0.8066 0.7889
2.82 1.6019 0.7863 0.7768
2.84 1.4697 0.7643 0.7630
2.86 1.3258 0.7419 0.7471
2.88 1.1773 0.7202 0.7287
2.90 1.0316 0.7000 0.7082
2.92 0.8951 0.6814 0.6867
2.94 0.7731 0.6643 0.6650
2.96 0.6687 0.6482 0.6442
2.98 0.5836 0.6326 0.6246
3.00 0.5177 0.6168 0.6064
3.02 0.4689 0.6008 0.5890
3.04 0.4338 0.5844 0.5724
3.06 0.4084 0.5678 0.5565
3.08 0.3896 0.5513 0.5417
3.10 0.3755 0.5351 0.5285
3.12 0.3659 0.5196 0.5173
3.14 0.3610 0.5050 0.5081
3.16 0.3610 0.4914 0.5004
3.18 0.3647 0.4786 0.4934
3.20 0.3697 0.4667 0.4860
3.22 0.3730 0.4555 0.4774
3.24 0.3721 0.4450 0.4671
3.26 0.3658 0.4351 0.4554
3.28 0.3550 0.4260 0.4431
3.30 0.3419 0.4178 0.4312
3.32 0.3293 0.4108 0.4207
3.34 0.3196 0.4053 0.4123
3.36 0.3134 0.4014 0.4063
3.38 0.3100 0.3992 0.4024
3.40 0.3073 0.3986 0.4003
3.42 0.3035 0.3993 0.3992
3.44 0.2976 0.4011 0.3986
3.46 0.2900 0.4032 0.3983
3.48 0.2821 0.4052 0.3984
3.50 0.2759 0.4064 0.3996
3.52 0.2724 0.4065 0.4022
3.54 0.2718 0.4054 0.4066
3.56 0.2729 0.4034 0.4126
3.58 0.2740 0.4010 0.4196
3.60 0.2733 0.3986 0.4265
3.62 0.2700 0.3966 0.4323
3.64 0.2642 0.3953 0.4360
3.66 0.2566 0.3945 0.4370
3.68 0.2486 0.3941 0.4349
3.70 0.2412 0.3940 0.4297
3.72 0.2352 0.3940 0.4218
3.74 0.2307 0.3942 0.4120
3.76 0.2272 0.3947 0.4012
3.78 0.2241 0.3954 0.3906
3.80 0.2207 0.3964 0.3815
3.82 0.2166 0.3979 0.3749
3.84 0.2115 0.3998 0.3711
3.86 0.2059 0.4022 0.3700
3.88 0.2005 0.4051 0.3710
3.90 0.1962 0.4083 0.3731
3.92 0.1938 0.4113 0.3756
3.94 0.1941 0.4139 0.3779
3.96 0.1974 0.4155 0.3800
3.98 0.2037 0.4160 0.3820
4.00 0.2129 0.4153 0.3842
4.02 0.2246 0.4137 0.3865
4.04 0.2385 0.4115 0.3883
4.06 0.2541 0.4091 0.3890
4.08 0.2709 0.4067 0.3880
4.10 0.2884 0.4044 0.3850
4.12 0.3057 0.4018 0.3801
4.14 0.3223 0.3989 0.3740
4.16 0.3377 0.3957 0.3678
4.18 0.3518 0.3925 0.3626
4.20 0.3646 0.3899 0.3597
4.22 0.3761 0.3888 0.3597
4.24 0.3861 0.3904 0.3632
4.26 0.3940 0.3959 0.3704
4.28 0.3993 0.4064 0.3808
4.30 0.4017 0.4223 0.3937
4.32 0.4017 0.4431 0.4084
4.34 0.4004 0.4671 0.4238
4.36 0.3992 0.4917 0.4394
4.38 0.3999 0.5139 0.4553
4.40 0.4038 0.5315 0.4724
4.42 0.4113 0.5431 0.4919
4.44 0.4224 0.5497 0.5152
4.46 0.4358 0.5535 0.5433
4.48 0.4497 0.5577 0.5764
4.50 0.4618 0.5655 0.6135
4.52 0.4701 0.5793 0.6524
4.54 0.4730 0.5997 0.6906
4.56 0.4698 0.6259 0.7256
4.58 0.4610 0.6557 0.7554
4.60 0.4477 0.6863 0.7792
4.62 0.4314 0.7149 0.7971
4.64 0.4134 0.7399 0.8099
4.66 0.3945 0.7611 0.8192
4.68 0.3751 0.7799 0.8268
4.70 0.3552 0.7990 0.8347
4.72 0.3344 0.8214 0.8448
4.74 0.3124 0.8499 0.8585
4.76 0.2891 0.8863 0.8767
4.78 0.2643 0.9309 0.8999
4.80 0.2382 0.9829 0.9285
4.82 0.2113 1.0407 0.9632
4.84 0.1842 1.1026 1.0054
4.86 0.1579 1.1668 1.0573
4.88 0.1332 1.2321 1.1209
4.90 0.1113 1.2973 1.1980
4.92 0.0926 1.3615 1.2890
4.94 0.0774 1.4245 1.3933
4.96 0.0656 1.4870 1.5085
4.98 0.0573 1.5508 1.6310
5.00 0.0527 1.6188 1.7562
5.02 0.0533 1.6945 1.8784
5.04 0.0618 1.7803 1.9915
5.06 0.0823 1.8777 2.0897
5.08 0.1200 1.9860 2.1690
5.10 0.1807 2.1034 2.2279
5.12 0.2692 2.2278 2.2689
5.14 0.3887 2.3571 2.2979
5.16 0.5396 2.4901 2.3228
5.18 0.7199 2.6257 2.3519
5.20 0.9254 2.7618 2.3921
5.22 1.1502 2.8946 2.4481
5.24 1.3865 3.0185 2.5217
5.26 1.6253 3.1270 2.6130
5.28 1.8577 3.2146 2.7210
5.30 2.0783 3.2788 2.8435
5.32 2.2896 3.3216 2.9773
5.34 2.5058 3.3500 3.1178
5.36 2.7515 3.3745 3.2588
5.38 3.0562 3.4069 3.3931
5.40 3.4427 3.4568 3.5129
5.42 3.9162 3.5288 3.6113
5.44 4.4574 3.6206 3.6833
5.46 5.0243 3.7233 3.7267
5.48 5.5624 3.8230 3.7423
5.50 6.0183 3.9046 3.7342
5.52 6.3531 3.9552 3.7086
5.54 6.5503 3.9673 3.6735
5.56 6.6150 3.9397 3.6371
5.58 6.5683 3.8776 3.6068
5.60 6.4372 3.7898 3.5874
5.62 6.2457 3.6873 3.5807
5.64 6.0106 3.5806 3.5858
5.66 5.7415 3.4789 3.5988
5.68 5.4457 3.3892 3.6146
5.70 5.1339 3.3161 3.6277
5.72 4.8239 3.2617 3.6329
5.74 4.5405 3.2253 3.6264
5.76 4.3109 3.2034 3.6061
5.78 4.1583 3.1902 3.5717
5.80 4.0947 3.1780 3.5253
5.82 4.1166 3.1598 3.4702
5.84 4.2042 3.1298 3.4101
5.86 4.3250 3.0856 3.3481
5.88 4.4409 3.0278 3.2858
5.90 4.5160 2.9596 3.2230
```

Each is summed from zero, a row standing for 0.01 eV on either side, and the table gives the photon energy by which the area reaches each value. Areas are used since the mesh leaves spikes in the curve itself.

| Area under ε₂ from zero (eV) | Reached at rest by (eV) | At 300 K, pattern 1 (eV) | At 300 K, pattern 2 (eV) | Shift (meV) |
| --- | --- | --- | --- | --- |
| 0.01 | 2.272 | 1.310 | 1.198 | −1018 ± 56 |
| 0.03 | 2.358 | 1.549 | 1.330 | −918 ± 109 |
| 0.1 | 2.466 | 1.875 | 1.636 | −711 ± 120 |
| 0.3 | 2.593 | 2.175 | 2.053 | −479 ± 61 |
| 1 | 3.150 | 2.972 | 2.878 | −225 ± 47 |
| 3 | 5.577 | 5.333 | 5.332 | −244 ± 1 |

The area in each window, in eV, shows how the motion changes the absorption there.

| Window (eV) | At rest | At 300 K |
| --- | --- | --- |
| 0.5 to 1.0 | 0.0000 | 0.0012 ± 0.0012 |
| 1.0 to 1.5 | 0.0000 | 0.0439 ± 0.0186 |
| 1.5 to 2.0 | 0.0003 | 0.1698 ± 0.0288 |
| 2.0 to 2.5 | 0.1387 | 0.4335 ± 0.0108 |
| 2.5 to 3.0 | 0.7999 | 0.4009 ± 0.0060 |
| 3.0 to 3.5 | 0.1771 | 0.2332 ± 0.0009 |
| 3.5 to 4.0 | 0.1169 | 0.2006 ± 0.0003 |
| 4.0 to 4.5 | 0.1795 | 0.2164 ± 0.0070 |
| 4.5 to 5.0 | 0.1416 | 0.4862 ± 0.0028 |
| 5.0 to 5.5 | 0.9496 | 1.4071 ± 0.0290 |

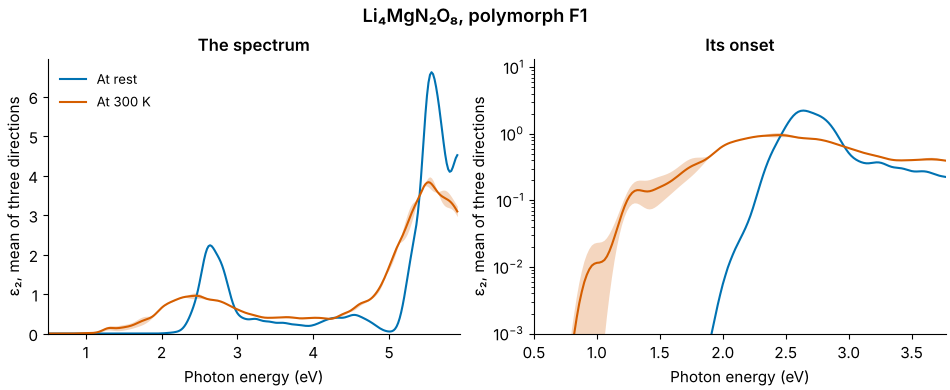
The imaginary part of the permittivity in a supercell of 120 atoms, at rest and displaced as at 300 K, on a linear and a logarithmic scale. The shading spans the two pairs of arrangements. Both curves have the same Gaussian smearing of 0.1 eV.

### Limits

The mesh's least gap at rest is 1.93 eV, against 1.93 eV at the wave vectors where the gap's shift is followed. A mesh this coarse can leave false peaks in either curve, and no finer one was tried.

The smallest areas can follow the smearing's tail and each arrangement's outermost levels, whose least gaps on the mesh are 1.25, 1.62, 0.95 and 1.21 eV. Those depend on the supercell's size, so these shifts aren't the gap's.

Electrons and holes don't interact, the gap is that of r²SCAN+rVV10, and spin–orbit coupling, thermal expansion and polar waves longer than the supercell are left out.

The bars are half the difference between two pairs of arrangements, and at least one in the last digit. They cover sampling alone, and two pairs can agree by chance.

The displacements are those of PET-MAD's harmonic phonons, and DFT's restoring work on them is 1.13 times the harmonic one.

### Wall time and hardware

VASP, r²SCAN+rVV10, self-consistent density and optical spectrum of a supercell of 120 atoms: 37 min of wall time in one run, on 60 virtual x86-64 CPUs of shared hosts, with one rank on each or on every other one
VASP, r²SCAN+rVV10, self-consistent density and optical spectrum of a supercell of 120 atoms: a median of 41.5 min of wall time each (40 to 43 over 4 runs, to the nearest minute), on 16 virtual x86-64 CPUs of shared hosts
